# Adsorption of small molecules: Sr5Ti9Hg3PbO27, polymorph F3

The nominal charges in Sr5Ti9Hg3PbO27 are Sr +2, Ti +4, Hg +2, Pb +2 and O -2.

## Set-up

The slabs are cut from F3-13, the ordering of polymorph F3 that stands for the most weight at 300 K, 53%. Its indices are those of the surface energies.

The adsorption energy is E = E_both − E_slab − E_molecule, which is negative where the molecule binds. It bears on how the crystal takes to air, and on its use as a sensor or a catalyst.

The face is (010), on its best cut. It is the upper side of the (010) slab, whose other side differs and isn't searched. It is in a slab of 180 atoms whose surface cell is 11.00 by 11.74 Å at 90.1°, with one molecule in it. The sites are searched in PET-MAD, an open machine-learned potential trained on r²SCAN, with the D3 dispersion correction added. In each try the molecule is turned at random, lowered at a random place until it touches, and relaxed together with 40 of the slab's atoms. Those over 4 Å under the top are held. Water is also started split, as OH and H. A molecule counts as split if its own bonds have changed. After each try the molecule is taken away and the face relaxed again. If that lies over 0.05 eV under the clean face, the molecule has also set off a change of the face, and E_slab is the changed face's energy. A try doesn't count if it gains over 6 eV, if it only swaps an H with the slab, or if the molecule or a piece of it ends over 4.5 Å from the slab.

## The search

PET-MAD returned −1450.1564 eV for the clean slab, and the following for the molecules alone.

| Molecule | Energy (eV) | Bonds (Å) |
| --- | --- | --- |
| H₂O | −15.3019 | O–H 0.96, O–H 0.96 |
| CO₂ | −24.7570 | C–O 1.16, C–O 1.16 |
| CO | −16.0395 | O–C 1.13 |
| NH₃ | −20.7768 | N–H 1.01, N–H 1.01, N–H 1.01 |

### H₂O

The contacts are the shortest distance from each of the molecule's elements to the slab, and name the molecule's atom first. The height is its mean above the face's outermost atom.

| Started | Ended | Energy (eV) | E_slab (eV) | Adsorption energy (eV) | Its bonds (Å) | Closest contacts (Å) | Height (Å) | Face's largest move (Å) | Counts |
| --- | --- | --- | --- | --- | --- | --- | --- | --- | --- |
| whole | whole | −1466.5750 | −1450.1564 | −1.117 | O–H 0.96, O–H 0.98 | H–O 1.92, O–Ti 2.44 | 0.69 | 0.16 | yes |
| whole | whole | −1466.5730 | −1450.1564 | −1.115 | O–H 0.96, O–H 1.03 | H–O 1.50, O–O 2.48 | 0.38 | 0.20 | yes |
| whole | whole | −1466.5517 | −1450.1564 | −1.093 | O–H 0.96, O–H 1.02 | H–O 1.52, O–O 2.49 | 0.46 | 0.17 | yes |
| whole | whole | −1466.5490 | −1450.1564 | −1.091 | O–H 0.97, O–H 0.97 | O–Ti 2.37, H–O 2.46 | 0.62 | 0.13 | yes |
| split | split | −1466.3357 | −1450.1564 | −0.877 | O–H 0.96 | H–O 0.96, O–Ti 2.15 | −0.11 | 0.49 | yes |
| split | split | −1466.3133 | −1450.1564 | −0.855 | O–H 0.96 | H–O 0.97, O–Ti 2.00 | 0.12 | 0.58 | yes |
| whole | whole | −1466.1382 | −1450.1564 | −0.680 | O–H 0.96, O–H 0.97 | O–Ti 2.27, H–O 2.30 | 1.39 | 0.10 | yes |
| whole | whole | −1466.1376 | −1450.1564 | −0.679 | O–H 0.96, O–H 0.97 | O–Ti 2.28, H–O 2.30 | 1.39 | 0.11 | yes |
| split | split | −1466.1257 | −1450.1564 | −0.667 | O–H 0.96 | H–O 0.97, O–Ti 1.93 | 0.39 | 1.57 | yes |
| split | split | −1466.0948 | −1450.1564 | −0.636 | O–H 0.96 | H–O 0.97, O–Ti 1.90 | 0.68 | 1.50 | yes |
| whole | whole | −1466.0493 | −1450.1564 | −0.591 | O–H 0.97, O–H 1.01 | H–O 1.63, O–Hg 2.36 | −0.05 | 0.30 | yes |
| split | split | −1465.5165 | −1450.1564 | −0.058 | O–H 0.95 | H–O 0.97, O–Sr 2.15 | 1.06 | 0.48 | yes |
| split | split | −1464.3119 | −1450.1564 | 1.146 | O–H 0.96 | H–Hg 1.58, O–Ti 1.83 | 1.04 | 1.15 | yes |
| split | split | −1462.0044 | −1450.1564 | 3.454 | O–H 0.96 | H–Sr 2.33, O–Sr 2.36 | 0.71 | 0.51 | yes, though still falling |

### CO₂

| Started | Ended | Energy (eV) | E_slab (eV) | Adsorption energy (eV) | Its bonds (Å) | Closest contacts (Å) | Height (Å) | Face's largest move (Å) | Counts |
| --- | --- | --- | --- | --- | --- | --- | --- | --- | --- |
| whole | whole | −1476.7095 | −1450.1564 | −1.796 | C–O 1.25, C–O 1.25 | C–O 1.40, O–O 2.24 | 0.91 | 0.20 | yes, though still falling |
| whole | whole | −1475.6948 | −1450.1564 | −0.781 | C–O 1.15, C–O 1.17 | O–Sr 2.72, C–O 3.21 | 1.34 | 0.06 | yes |
| whole | whole | −1475.5595 | −1450.1564 | −0.646 | C–O 1.15, C–O 1.17 | O–Sr 2.76, C–O 3.24 | 1.74 | 0.10 | yes |
| whole | whole | −1475.5503 | −1450.1564 | −0.637 | C–O 1.15, C–O 1.17 | O–Sr 2.85, C–O 2.95 | 1.33 | 0.08 | yes |
| whole | whole | −1475.5166 | −1450.1564 | −0.603 | C–O 1.15, C–O 1.17 | O–Sr 2.69, C–Sr 3.67 | 2.22 | 0.11 | yes, though still falling |
| whole | whole | −1475.3968 | −1450.1564 | −0.483 | C–O 1.15, C–O 1.17 | O–Ti 2.57, C–O 2.73 | 2.19 | 0.06 | yes |
| whole | whole | −1475.3890 | −1450.1564 | −0.476 | C–O 1.15, C–O 1.17 | O–Ti 2.57, C–O 2.74 | 2.20 | 0.06 | yes |

### CO

| Started | Ended | Energy (eV) | E_slab (eV) | Adsorption energy (eV) | Its bonds (Å) | Closest contacts (Å) | Height (Å) | Face's largest move (Å) | Counts |
| --- | --- | --- | --- | --- | --- | --- | --- | --- | --- |
| whole | whole | −1466.5935 | −1450.1564 | −0.398 | O–C 1.12 | C–Sr 2.97, O–O 3.90 | 1.86 | 0.05 | yes |
| whole | whole | −1466.5799 | −1450.1564 | −0.384 | O–C 1.12 | C–Sr 2.93, O–Sr 4.03 | 2.58 | 0.03 | yes |
| whole | whole | −1466.5350 | −1450.1564 | −0.339 | O–C 1.12 | C–Ti 2.48, O–Ti 3.60 | 1.71 | 0.09 | yes |
| whole | whole | −1466.5285 | −1450.1564 | −0.333 | O–C 1.13 | C–O 2.77, O–Ti 3.09 | 1.10 | 0.05 | yes |
| whole | whole | −1466.3307 | −1450.1564 | −0.135 | O–C 1.13 | C–O 2.86, O–O 3.30 | 1.96 | 0.03 | yes |
| whole | whole | −1466.3173 | −1450.1564 | −0.122 | O–C 1.13 | C–O 2.85, O–O 3.13 | 2.89 | 0.03 | yes |
| whole | whole | −1466.2573 | −1450.1564 | −0.061 | O–C 1.13 | C–O 3.17, O–O 3.33 | 2.49 | 0.03 | yes |

### NH₃

| Started | Ended | Energy (eV) | E_slab (eV) | Adsorption energy (eV) | Its bonds (Å) | Closest contacts (Å) | Height (Å) | Face's largest move (Å) | Counts |
| --- | --- | --- | --- | --- | --- | --- | --- | --- | --- |
| whole | whole | −1471.8492 | −1450.1564 | −0.916 | N–H 1.02, N–H 1.02, N–H 1.02 | H–O 2.08, N–Sr 2.75 | 1.17 | 0.10 | yes |
| whole | whole | −1471.8291 | −1450.1564 | −0.896 | N–H 1.01, N–H 1.01, N–H 1.02 | H–O 2.25, N–Sr 2.70 | 1.30 | 0.09 | yes |
| whole | whole | −1471.7882 | −1450.1564 | −0.855 | N–H 1.01, N–H 1.01, N–H 1.01 | N–Ti 2.27, H–O 2.64 | 1.26 | 0.14 | yes |
| whole | whole | −1471.7878 | −1450.1564 | −0.855 | N–H 1.01, N–H 1.02, N–H 1.02 | H–O 2.55, N–Sr 2.74 | 1.36 | 0.09 | yes |
| whole | whole | −1471.7146 | −1450.1564 | −0.781 | N–H 1.01, N–H 1.01, N–H 1.01 | N–Sr 2.71, H–Sr 3.20 | 2.11 | 0.06 | yes |
| whole | whole | −1471.4822 | −1450.1564 | −0.549 | N–H 1.02, N–H 1.02, N–H 1.02 | H–O 2.27, N–Ti 2.33 | 0.55 | 0.55 | yes |
| whole | whole | −1471.0005 | −1450.1564 | −0.067 | N–H 1.01, N–H 1.02, N–H 1.02 | H–O 2.49, N–O 3.37 | 2.59 | 0.05 | yes |

For the most strongly bound try, CO₂, E = −1476.7095 − (−1450.1564) − (−24.7570) = −1.796 eV. The whole search took 20 minutes on a machine with 60 CPU cores.

## Result

| Molecule | PET-MAD (eV) | Closest contacts (Å) |
| --- | --- | --- |
| CO₂ | −1.80 or lower | C–O 1.40, O–O 2.24 |
| H₂O | −1.12 | H–O 1.92, O–Ti 2.44 |
| NH₃ | −0.92 | H–O 2.08, N–Sr 2.75 |
| H₂O, split | −0.88 | H–O 0.96, O–Ti 2.15 |
| CO | −0.40 | C–Sr 2.97, O–O 3.90 |

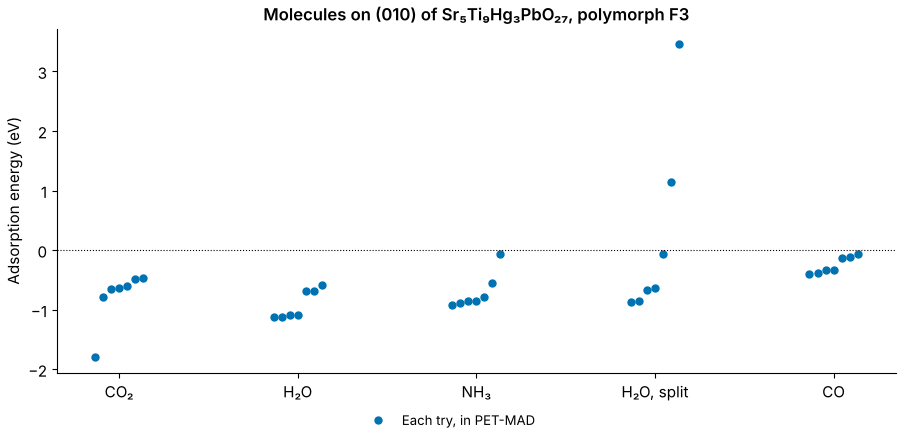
The adsorption energy at the end of each try that counts. Below zero the molecule is bound.

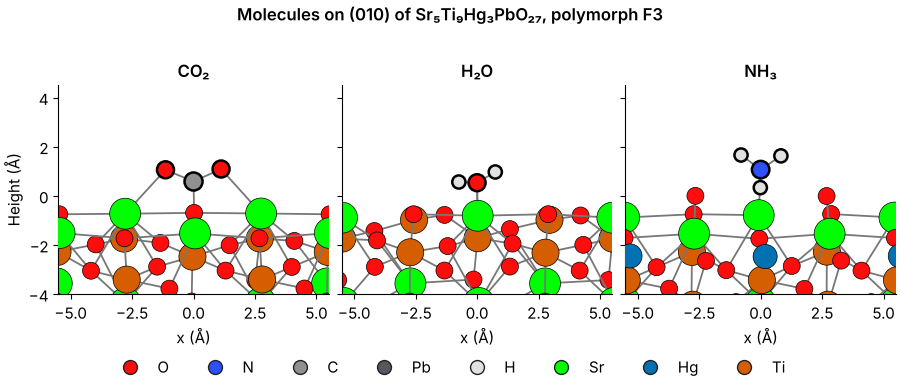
The geometries of the most strongly bound molecules in PET-MAD, seen along y, with a slice of the slab 7.2 Å deep. The molecule's atoms have heavy outlines and are drawn in front, and heights are from the face's outermost atom, which can lie outside the slice.

## Limits

These are static energies at 0 K for one molecule in each cell, with no zero-point energy or entropy. No barrier to splitting was calculated, and a search from random starts can miss the lowest site. Molecules with a spin, such as O₂, were left out, as PET-MAD has none. The lowest try of CO₂ hadn't finished relaxing, so its energy is an upper bound in PET-MAD. Spin–orbit coupling is left out, though it is strong in Hg and Pb. No try has a value in DFT, so these have no error bar.

## Warnings and later runs

These are from the report's output for this calculation, and apply here too.

PET-MAD usually overbinds CO₂. On other faces, DFT bound it more weakly in 95% of 257 checks, by a median of 0.15 eV, or 28%.
